# Local structure and the atoms' vibrations: K4TaNbVSbO12, polymorph S14

The nominal charges in K4TaNbVSbO12 are K +1, Ta +5, Nb +5, V +5, Sb +5 and O -2.

The phonons here are calculated in the learned interatomic potential that was used for the structure search.

Total scattering and X-ray absorption fine structure see distances between atoms, blurred by vibration. Neighbours tend to move together, so the blur is less than their separate motions would give. For two atoms joined by the unit vector d, the mean square relative displacement is σ² = d·U₁·d + d·U₂·d − 2⟨(d·u₁)(d·u₂)⟩, where U is an atom's own mean square displacement and the last term is summed over all the phonons with their phases.

Polymorph S14's values are those of ordering S39 (Cm, 60 atoms) alone. It stands for 100% of the weight at 300 K, which is its own and that of any other orderings that weren't calculated and are assigned to it. It is periodic, so disorder among the sites isn't included.

## Polymorph S14

The phonons are the learned potential's, from a supercell of 3480 atoms and a mesh of 10×6×4 wave vectors. Distances are those of its static structure, with no thermal expansion.

### Near contacts

Each row is a set of contacts that symmetry makes equal, in the first shell of its two elements. Two elements are listed if their shortest distance is within 1.25 times the larger of their nearest-neighbour distances. A shell ends at the widest gap in their distances that begins within 1.35 times the shortest. σ² is in Å². The last column is the share of the two atoms' separate motion at 300 K that their moving together removes.

| Pair | Length (Å) | In the primitive cell | σ² at 20 K | σ² at 100 K | σ² at 200 K | σ² at 300 K | σ² at 450 K | σ² at 600 K | Correlation |
| --- | --- | --- | --- | --- | --- | --- | --- | --- | --- |
| K–O | 2.677 | 1 | 0.0055 | 0.0059 | 0.0079 | 0.0105 | 0.0148 | 0.0193 | 27% |
| K–O | 2.679 | 1 | 0.0055 | 0.0060 | 0.0080 | 0.0107 | 0.0151 | 0.0197 | 27% |
| K–O | 2.697 | 1 | 0.0054 | 0.0059 | 0.0079 | 0.0105 | 0.0148 | 0.0193 | 24% |
| K–O | 2.705 | 1 | 0.0054 | 0.0060 | 0.0080 | 0.0107 | 0.0152 | 0.0198 | 23% |
| K–O | 2.709 | 1 | 0.0055 | 0.0060 | 0.0081 | 0.0109 | 0.0154 | 0.0201 | 21% |
| K–O | 2.710 | 1 | 0.0055 | 0.0061 | 0.0082 | 0.0110 | 0.0156 | 0.0204 | 21% |
| K–O | 2.721 | 2 | 0.0056 | 0.0061 | 0.0084 | 0.0112 | 0.0159 | 0.0207 | 26% |
| K–O | 2.723 | 2 | 0.0056 | 0.0061 | 0.0083 | 0.0112 | 0.0159 | 0.0207 | 24% |
| K–O | 2.728 | 2 | 0.0055 | 0.0060 | 0.0081 | 0.0108 | 0.0153 | 0.0199 | 18% |
| K–O | 2.731 | 2 | 0.0056 | 0.0062 | 0.0085 | 0.0114 | 0.0161 | 0.0211 | 23% |
| K–O | 2.732 | 2 | 0.0056 | 0.0062 | 0.0084 | 0.0113 | 0.0160 | 0.0209 | 22% |
| K–O | 2.735 | 2 | 0.0054 | 0.0059 | 0.0079 | 0.0105 | 0.0149 | 0.0194 | 17% |
| K–O | 2.735 | 2 | 0.0055 | 0.0059 | 0.0080 | 0.0106 | 0.0150 | 0.0196 | 16% |
| K–O | 2.736 | 2 | 0.0055 | 0.0060 | 0.0081 | 0.0108 | 0.0153 | 0.0200 | 18% |
| K–O | 2.736 | 2 | 0.0057 | 0.0063 | 0.0086 | 0.0116 | 0.0164 | 0.0214 | 22% |
| K–O | 2.737 | 2 | 0.0057 | 0.0062 | 0.0086 | 0.0115 | 0.0163 | 0.0213 | 23% |
| K–O | 2.745 | 2 | 0.0055 | 0.0060 | 0.0081 | 0.0108 | 0.0152 | 0.0198 | 18% |
| K–O | 2.747 | 2 | 0.0055 | 0.0060 | 0.0081 | 0.0109 | 0.0154 | 0.0200 | 17% |
| K–O | 2.751 | 2 | 0.0055 | 0.0060 | 0.0081 | 0.0109 | 0.0154 | 0.0201 | 21% |
| K–O | 2.756 | 2 | 0.0056 | 0.0061 | 0.0083 | 0.0112 | 0.0158 | 0.0207 | 19% |
| K–O | 2.756 | 2 | 0.0055 | 0.0061 | 0.0082 | 0.0109 | 0.0155 | 0.0202 | 21% |
| K–O | 2.756 | 2 | 0.0055 | 0.0061 | 0.0083 | 0.0111 | 0.0157 | 0.0205 | 20% |
| K–O | 2.763 | 2 | 0.0056 | 0.0062 | 0.0085 | 0.0114 | 0.0162 | 0.0212 | 19% |
| K–O | 2.766 | 2 | 0.0056 | 0.0062 | 0.0084 | 0.0112 | 0.0159 | 0.0208 | 19% |
| K–O | 2.790 | 2 | 0.0057 | 0.0063 | 0.0086 | 0.0116 | 0.0164 | 0.0214 | 13% |
| K–O | 2.794 | 2 | 0.0058 | 0.0064 | 0.0088 | 0.0119 | 0.0169 | 0.0221 | 13% |
| K–O | 2.795 | 2 | 0.0059 | 0.0066 | 0.0091 | 0.0123 | 0.0174 | 0.0228 | 16% |
| K–O | 2.797 | 2 | 0.0060 | 0.0067 | 0.0092 | 0.0125 | 0.0178 | 0.0233 | 15% |
| K–O | 2.797 | 1 | 0.0059 | 0.0065 | 0.0089 | 0.0120 | 0.0171 | 0.0224 | 13% |
| K–O | 2.798 | 2 | 0.0058 | 0.0064 | 0.0088 | 0.0118 | 0.0168 | 0.0220 | 14% |
| K–O | 2.798 | 2 | 0.0058 | 0.0065 | 0.0089 | 0.0120 | 0.0170 | 0.0223 | 13% |
| K–O | 2.799 | 2 | 0.0058 | 0.0064 | 0.0088 | 0.0119 | 0.0169 | 0.0221 | 12% |
| K–O | 2.799 | 2 | 0.0058 | 0.0064 | 0.0088 | 0.0118 | 0.0168 | 0.0219 | 12% |
| K–O | 2.799 | 2 | 0.0059 | 0.0065 | 0.0089 | 0.0120 | 0.0170 | 0.0222 | 13% |
| K–O | 2.800 | 2 | 0.0057 | 0.0063 | 0.0086 | 0.0116 | 0.0165 | 0.0215 | 12% |
| K–O | 2.801 | 2 | 0.0059 | 0.0065 | 0.0089 | 0.0121 | 0.0172 | 0.0224 | 13% |
| K–O | 2.801 | 2 | 0.0059 | 0.0065 | 0.0089 | 0.0120 | 0.0170 | 0.0222 | 13% |
| K–O | 2.801 | 2 | 0.0058 | 0.0064 | 0.0088 | 0.0119 | 0.0169 | 0.0221 | 12% |
| K–O | 2.801 | 2 | 0.0059 | 0.0065 | 0.0090 | 0.0122 | 0.0173 | 0.0226 | 13% |
| K–O | 2.801 | 2 | 0.0059 | 0.0065 | 0.0089 | 0.0121 | 0.0171 | 0.0224 | 13% |
| K–O | 2.801 | 2 | 0.0058 | 0.0065 | 0.0090 | 0.0121 | 0.0172 | 0.0225 | 13% |
| K–O | 2.801 | 2 | 0.0058 | 0.0064 | 0.0088 | 0.0119 | 0.0169 | 0.0221 | 12% |
| K–O | 2.802 | 2 | 0.0059 | 0.0065 | 0.0090 | 0.0121 | 0.0173 | 0.0226 | 13% |
| K–O | 2.802 | 2 | 0.0058 | 0.0064 | 0.0088 | 0.0119 | 0.0169 | 0.0221 | 12% |
| K–O | 2.802 | 2 | 0.0058 | 0.0064 | 0.0087 | 0.0117 | 0.0167 | 0.0218 | 13% |
| K–O | 2.803 | 2 | 0.0059 | 0.0065 | 0.0089 | 0.0121 | 0.0172 | 0.0224 | 13% |
| K–O | 2.803 | 2 | 0.0058 | 0.0065 | 0.0090 | 0.0121 | 0.0173 | 0.0226 | 15% |
| K–O | 2.803 | 2 | 0.0058 | 0.0065 | 0.0089 | 0.0121 | 0.0171 | 0.0224 | 15% |
| K–O | 2.803 | 2 | 0.0058 | 0.0064 | 0.0088 | 0.0118 | 0.0168 | 0.0220 | 12% |
| K–O | 2.803 | 2 | 0.0058 | 0.0065 | 0.0090 | 0.0122 | 0.0174 | 0.0227 | 15% |
| K–O | 2.804 | 2 | 0.0059 | 0.0066 | 0.0091 | 0.0123 | 0.0175 | 0.0229 | 15% |
| K–O | 2.804 | 2 | 0.0058 | 0.0064 | 0.0089 | 0.0120 | 0.0170 | 0.0223 | 13% |
| K–O | 2.804 | 2 | 0.0057 | 0.0064 | 0.0087 | 0.0117 | 0.0167 | 0.0218 | 12% |
| K–O | 2.805 | 2 | 0.0058 | 0.0064 | 0.0089 | 0.0119 | 0.0170 | 0.0222 | 13% |
| K–O | 2.805 | 2 | 0.0061 | 0.0069 | 0.0096 | 0.0131 | 0.0187 | 0.0245 | 15% |
| K–O | 2.805 | 2 | 0.0059 | 0.0065 | 0.0089 | 0.0120 | 0.0171 | 0.0223 | 13% |
| K–O | 2.806 | 2 | 0.0059 | 0.0065 | 0.0089 | 0.0120 | 0.0171 | 0.0224 | 13% |
| K–O | 2.806 | 2 | 0.0061 | 0.0069 | 0.0096 | 0.0131 | 0.0187 | 0.0245 | 16% |
| K–O | 2.806 | 2 | 0.0058 | 0.0065 | 0.0090 | 0.0121 | 0.0172 | 0.0225 | 11% |
| K–O | 2.807 | 2 | 0.0059 | 0.0065 | 0.0091 | 0.0123 | 0.0174 | 0.0228 | 13% |
| K–O | 2.808 | 2 | 0.0059 | 0.0066 | 0.0091 | 0.0123 | 0.0175 | 0.0229 | 12% |
| K–O | 2.808 | 1 | 0.0059 | 0.0066 | 0.0091 | 0.0123 | 0.0174 | 0.0228 | 12% |
| K–O | 2.809 | 2 | 0.0059 | 0.0065 | 0.0090 | 0.0122 | 0.0173 | 0.0226 | 13% |
| K–O | 2.809 | 2 | 0.0059 | 0.0065 | 0.0090 | 0.0122 | 0.0173 | 0.0226 | 12% |
| K–O | 2.810 | 2 | 0.0060 | 0.0067 | 0.0093 | 0.0126 | 0.0179 | 0.0234 | 13% |
| K–O | 2.811 | 2 | 0.0058 | 0.0064 | 0.0087 | 0.0117 | 0.0167 | 0.0218 | 13% |
| K–O | 2.812 | 1 | 0.0060 | 0.0066 | 0.0091 | 0.0124 | 0.0176 | 0.0231 | 13% |
| K–O | 2.812 | 2 | 0.0059 | 0.0066 | 0.0092 | 0.0124 | 0.0177 | 0.0232 | 14% |
| K–O | 2.812 | 1 | 0.0060 | 0.0066 | 0.0091 | 0.0124 | 0.0176 | 0.0230 | 13% |
| K–O | 2.812 | 2 | 0.0060 | 0.0067 | 0.0093 | 0.0127 | 0.0180 | 0.0236 | 12% |
| K–O | 2.812 | 1 | 0.0060 | 0.0066 | 0.0091 | 0.0123 | 0.0176 | 0.0230 | 13% |
| K–O | 2.813 | 1 | 0.0060 | 0.0067 | 0.0092 | 0.0125 | 0.0178 | 0.0233 | 13% |
| K–O | 2.816 | 1 | 0.0060 | 0.0066 | 0.0092 | 0.0124 | 0.0177 | 0.0231 | 13% |
| K–O | 2.817 | 1 | 0.0060 | 0.0067 | 0.0093 | 0.0126 | 0.0179 | 0.0234 | 12% |
| K–O | 2.823 | 1 | 0.0060 | 0.0066 | 0.0092 | 0.0124 | 0.0177 | 0.0231 | 11% |
| K–O | 2.825 | 1 | 0.0059 | 0.0066 | 0.0092 | 0.0124 | 0.0176 | 0.0231 | 11% |
| K–O | 2.832 | 1 | 0.0060 | 0.0067 | 0.0094 | 0.0127 | 0.0181 | 0.0237 | 11% |
| K–O | 2.841 | 1 | 0.0061 | 0.0067 | 0.0094 | 0.0128 | 0.0182 | 0.0238 | 10% |
| K–O | 2.912 | 1 | 0.0059 | 0.0066 | 0.0092 | 0.0124 | 0.0177 | 0.0232 | 9% |
| K–O | 2.918 | 1 | 0.0059 | 0.0067 | 0.0094 | 0.0128 | 0.0182 | 0.0238 | 8% |
| K–O | 2.933 | 1 | 0.0059 | 0.0067 | 0.0093 | 0.0126 | 0.0180 | 0.0236 | 8% |
| K–O | 2.939 | 1 | 0.0059 | 0.0067 | 0.0095 | 0.0129 | 0.0185 | 0.0242 | 7% |
| K–O | 2.963 | 1 | 0.0062 | 0.0071 | 0.0101 | 0.0138 | 0.0198 | 0.0259 | 6% |
| K–O | 2.972 | 1 | 0.0062 | 0.0071 | 0.0100 | 0.0137 | 0.0196 | 0.0257 | 6% |
| V–O | 1.665 | 2 | 0.0017 | 0.0017 | 0.0017 | 0.0018 | 0.0020 | 0.0023 | 84% |
| V–O | 1.665 | 2 | 0.0017 | 0.0017 | 0.0017 | 0.0018 | 0.0021 | 0.0024 | 84% |
| V–O | 1.670 | 2 | 0.0017 | 0.0017 | 0.0018 | 0.0019 | 0.0021 | 0.0025 | 83% |
| V–O | 1.861 | 1 | 0.0026 | 0.0028 | 0.0033 | 0.0041 | 0.0053 | 0.0067 | 43% |
| V–O | 1.865 | 1 | 0.0029 | 0.0035 | 0.0047 | 0.0061 | 0.0084 | 0.0108 | 35% |
| V–O | 1.880 | 1 | 0.0040 | 0.0058 | 0.0090 | 0.0125 | 0.0179 | 0.0235 | −19% |
| V–O | 1.886 | 1 | 0.0036 | 0.0043 | 0.0060 | 0.0080 | 0.0112 | 0.0146 | 9% |
| V–O | 1.890 | 1 | 0.0039 | 0.0049 | 0.0071 | 0.0096 | 0.0136 | 0.0178 | −5% |
| V–O | 1.894 | 1 | 0.0032 | 0.0037 | 0.0048 | 0.0061 | 0.0084 | 0.0108 | 15% |
| Nb–O | 1.966 | 1 | 0.0030 | 0.0036 | 0.0049 | 0.0065 | 0.0091 | 0.0117 | 7% |
| Nb–O | 1.966 | 1 | 0.0035 | 0.0044 | 0.0063 | 0.0085 | 0.0121 | 0.0158 | −3% |
| Nb–O | 1.971 | 2 | 0.0030 | 0.0033 | 0.0042 | 0.0055 | 0.0075 | 0.0096 | 17% |
| Nb–O | 1.979 | 1 | 0.0026 | 0.0029 | 0.0037 | 0.0047 | 0.0064 | 0.0082 | 29% |
| Nb–O | 1.983 | 1 | 0.0045 | 0.0075 | 0.0124 | 0.0176 | 0.0258 | 0.0340 | −35% |
| Nb–O | 1.984 | 2 | 0.0031 | 0.0035 | 0.0046 | 0.0060 | 0.0083 | 0.0107 | 12% |
| Nb–O | 1.988 | 1 | 0.0025 | 0.0027 | 0.0034 | 0.0043 | 0.0057 | 0.0073 | 31% |
| Nb–O | 1.989 | 2 | 0.0026 | 0.0028 | 0.0035 | 0.0044 | 0.0059 | 0.0075 | 30% |
| Nb–O | 1.990 | 2 | 0.0032 | 0.0037 | 0.0051 | 0.0067 | 0.0094 | 0.0122 | 5% |
| Nb–O | 1.992 | 1 | 0.0039 | 0.0060 | 0.0097 | 0.0136 | 0.0197 | 0.0259 | −21% |
| Nb–O | 1.998 | 2 | 0.0025 | 0.0028 | 0.0034 | 0.0042 | 0.0057 | 0.0072 | 31% |
| Nb–O | 2.001 | 2 | 0.0025 | 0.0027 | 0.0033 | 0.0041 | 0.0055 | 0.0070 | 31% |
| Sb–O | 1.968 | 1 | 0.0021 | 0.0022 | 0.0024 | 0.0028 | 0.0036 | 0.0045 | 47% |
| Sb–O | 1.969 | 1 | 0.0020 | 0.0022 | 0.0025 | 0.0029 | 0.0038 | 0.0047 | 50% |
| Sb–O | 1.973 | 2 | 0.0021 | 0.0022 | 0.0025 | 0.0029 | 0.0036 | 0.0045 | 45% |
| Sb–O | 1.973 | 2 | 0.0021 | 0.0022 | 0.0024 | 0.0028 | 0.0036 | 0.0045 | 46% |
| Sb–O | 1.976 | 1 | 0.0021 | 0.0022 | 0.0025 | 0.0030 | 0.0038 | 0.0048 | 43% |
| Sb–O | 1.977 | 1 | 0.0021 | 0.0021 | 0.0024 | 0.0028 | 0.0035 | 0.0043 | 46% |
| Sb–O | 1.980 | 2 | 0.0021 | 0.0022 | 0.0024 | 0.0028 | 0.0036 | 0.0044 | 45% |
| Sb–O | 1.981 | 2 | 0.0022 | 0.0023 | 0.0025 | 0.0030 | 0.0038 | 0.0048 | 43% |
| Sb–O | 1.984 | 1 | 0.0022 | 0.0023 | 0.0026 | 0.0030 | 0.0039 | 0.0049 | 46% |
| Sb–O | 1.985 | 1 | 0.0023 | 0.0024 | 0.0028 | 0.0034 | 0.0044 | 0.0056 | 45% |
| Sb–O | 1.986 | 2 | 0.0021 | 0.0022 | 0.0024 | 0.0028 | 0.0036 | 0.0045 | 44% |
| Sb–O | 1.988 | 2 | 0.0021 | 0.0022 | 0.0024 | 0.0028 | 0.0036 | 0.0045 | 44% |
| Ta–O | 1.967 | 1 | 0.0029 | 0.0036 | 0.0052 | 0.0069 | 0.0098 | 0.0127 | 8% |
| Ta–O | 1.972 | 2 | 0.0022 | 0.0023 | 0.0028 | 0.0035 | 0.0046 | 0.0058 | 40% |
| Ta–O | 1.973 | 1 | 0.0028 | 0.0033 | 0.0045 | 0.0060 | 0.0083 | 0.0108 | 14% |
| Ta–O | 1.975 | 1 | 0.0022 | 0.0024 | 0.0030 | 0.0038 | 0.0050 | 0.0064 | 39% |
| Ta–O | 1.977 | 2 | 0.0022 | 0.0024 | 0.0029 | 0.0036 | 0.0048 | 0.0060 | 38% |
| Ta–O | 1.978 | 1 | 0.0031 | 0.0044 | 0.0067 | 0.0093 | 0.0132 | 0.0173 | −10% |
| Ta–O | 1.981 | 1 | 0.0022 | 0.0027 | 0.0036 | 0.0047 | 0.0064 | 0.0082 | 36% |
| Ta–O | 1.985 | 2 | 0.0022 | 0.0024 | 0.0030 | 0.0037 | 0.0050 | 0.0063 | 37% |
| Ta–O | 1.994 | 2 | 0.0029 | 0.0035 | 0.0047 | 0.0063 | 0.0088 | 0.0114 | 8% |
| Ta–O | 2.001 | 2 | 0.0029 | 0.0033 | 0.0045 | 0.0058 | 0.0081 | 0.0105 | 12% |
| Ta–O | 2.005 | 1 | 0.0031 | 0.0039 | 0.0057 | 0.0076 | 0.0108 | 0.0141 | −2% |
| Ta–O | 2.013 | 2 | 0.0029 | 0.0033 | 0.0044 | 0.0058 | 0.0080 | 0.0103 | 12% |
| K–V | 3.164 | 1 | 0.0030 | 0.0033 | 0.0045 | 0.0060 | 0.0086 | 0.0112 | 35% |
| K–V | 3.167 | 1 | 0.0030 | 0.0033 | 0.0045 | 0.0061 | 0.0086 | 0.0113 | 35% |
| K–V | 3.172 | 1 | 0.0032 | 0.0039 | 0.0058 | 0.0081 | 0.0116 | 0.0153 | 35% |
| K–V | 3.173 | 1 | 0.0031 | 0.0035 | 0.0050 | 0.0069 | 0.0098 | 0.0129 | 35% |
| K–V | 3.184 | 1 | 0.0031 | 0.0035 | 0.0049 | 0.0067 | 0.0096 | 0.0125 | 34% |
| K–V | 3.189 | 1 | 0.0031 | 0.0036 | 0.0051 | 0.0070 | 0.0100 | 0.0130 | 33% |
| K–V | 3.374 | 2 | 0.0034 | 0.0040 | 0.0059 | 0.0081 | 0.0117 | 0.0153 | 31% |
| K–V | 3.377 | 2 | 0.0034 | 0.0040 | 0.0059 | 0.0082 | 0.0118 | 0.0156 | 33% |
| K–V | 3.386 | 2 | 0.0035 | 0.0042 | 0.0063 | 0.0087 | 0.0126 | 0.0165 | 28% |
| K–V | 3.394 | 2 | 0.0036 | 0.0043 | 0.0065 | 0.0090 | 0.0131 | 0.0172 | 25% |
| K–V | 3.398 | 2 | 0.0035 | 0.0042 | 0.0062 | 0.0086 | 0.0124 | 0.0163 | 26% |
| K–V | 3.400 | 2 | 0.0036 | 0.0045 | 0.0068 | 0.0095 | 0.0138 | 0.0182 | 21% |
| K–V | 3.603 | 1 | 0.0037 | 0.0044 | 0.0067 | 0.0093 | 0.0135 | 0.0178 | 22% |
| K–V | 3.606 | 1 | 0.0036 | 0.0043 | 0.0065 | 0.0091 | 0.0132 | 0.0173 | 19% |
| K–V | 3.608 | 1 | 0.0036 | 0.0042 | 0.0063 | 0.0087 | 0.0126 | 0.0166 | 24% |
| K–V | 3.613 | 1 | 0.0037 | 0.0046 | 0.0070 | 0.0099 | 0.0143 | 0.0189 | 27% |
| K–V | 3.623 | 1 | 0.0036 | 0.0042 | 0.0063 | 0.0087 | 0.0126 | 0.0166 | 20% |
| K–V | 3.631 | 1 | 0.0036 | 0.0042 | 0.0063 | 0.0087 | 0.0126 | 0.0165 | 20% |

Where a shell is narrow, a measurement sees its thermal σ² and the static variance of its lengths added together. By kind, and split at any gap of over 0.2 Å, these are:

| Pair | Contacts in the primitive cell | Mean length (Å) | Static variance (Å²) | Thermal σ² at 20 K (Å²) | At 300 K | Range of lengths (Å) | Range of σ² at 300 K |
| --- | --- | --- | --- | --- | --- | --- | --- |
| K–O | 144 | 2.790 | 0.0021 | 0.0058 | 0.0119 | 2.677 to 2.972 | 0.0105 to 0.0138 |
| V–O | 12 | 1.773 | 0.0114 | 0.0025 | 0.0048 | 1.665 to 1.894 | 0.0018 to 0.0125 |
| Nb–O | 18 | 1.986 | 0.0001 | 0.0030 | 0.0065 | 1.966 to 2.001 | 0.0041 to 0.0176 |
| Sb–O | 18 | 1.979 | 0.0000 | 0.0021 | 0.0029 | 1.968 to 1.988 | 0.0028 to 0.0034 |
| Ta–O | 18 | 1.987 | 0.0002 | 0.0026 | 0.0053 | 1.967 to 2.013 | 0.0035 to 0.0093 |
| K–V from 3.16 Å | 18 | 3.317 | 0.0102 | 0.0034 | 0.0081 | 3.164 to 3.400 | 0.0060 to 0.0095 |
| K–V from 3.60 Å | 6 | 3.614 | 0.0001 | 0.0036 | 0.0091 | 3.603 to 3.631 | 0.0087 to 0.0099 |

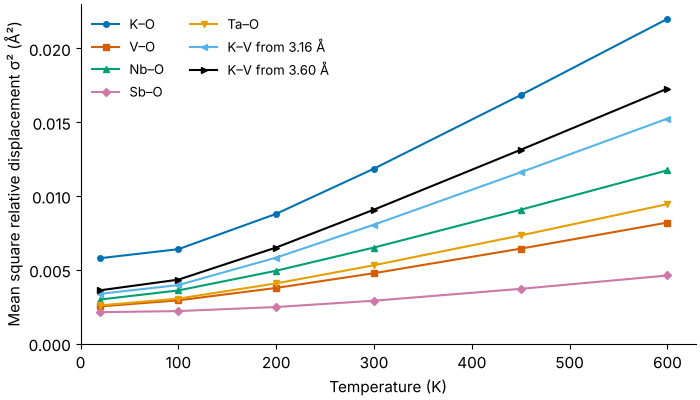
The mean σ² of each kind of near contact in S14. A stiff bond has a small value that rises slowly.

### Pair distribution

Every pair within 13.5 Å adds a Gaussian of variance σ² at its distance. With ρᵢⱼ(r) the pairs of two elements per Å and per atom, each counted from both of its atoms, ρ the atoms per Å³ and w an element's weight, G(r) = Σ wᵢ·wⱼ·ρᵢⱼ(r)/(⟨w⟩²·r) − 4πr·ρ. Here ρ = 1/12.268. For X-rays w is taken as the atomic number, and for neutrons it is the natural element's scattering length in pymatgen's table. That length is negative for V, whose pairs with the other elements give negative peaks. At 300 K, in 1/Å²:

| r (Å) | X-rays | neutrons |
| --- | --- | --- |
| 1.20 | −1.23 | −1.23 |
| 1.30 | −1.33 | −1.33 |
| 1.40 | −1.43 | −1.43 |
| 1.50 | −1.54 | −1.54 |
| 1.60 | −1.44 | −1.67 |
| 1.70 | −1.23 | −1.79 |
| 1.80 | −1.39 | −1.57 |
| 1.90 | 1.70 | 1.53 |
| 2.00 | 5.12 | 5.21 |
| 2.10 | −0.61 | −0.55 |
| 2.20 | −2.06 | −2.15 |
| 2.30 | −2.17 | −2.37 |
| 2.40 | −2.30 | −2.46 |
| 2.50 | −2.35 | −2.13 |
| 2.60 | −1.61 | 0.31 |
| 2.70 | 0.25 | 6.38 |
| 2.80 | 1.27 | 10.77 |
| 2.90 | −0.61 | 4.33 |
| 3.00 | −2.41 | −1.50 |
| 3.10 | −2.77 | −2.92 |
| 3.20 | −2.32 | −3.13 |
| 3.30 | 1.08 | −2.32 |
| 3.40 | 6.83 | −0.85 |
| 3.50 | 3.92 | −1.63 |
| 3.60 | −1.73 | −3.05 |
| 3.70 | −3.09 | −3.07 |
| 3.80 | −1.65 | −2.19 |
| 3.90 | 4.41 | 0.84 |
| 4.00 | 9.70 | 2.25 |
| 4.10 | −2.13 | −2.21 |
| 4.20 | −2.61 | −2.92 |
| 4.30 | −0.10 | −0.37 |
| 4.40 | 4.31 | 4.17 |
| 4.50 | 2.68 | 2.86 |
| 4.60 | −1.80 | −0.38 |
| 4.70 | −2.13 | 2.48 |
| 4.80 | −0.69 | 7.66 |
| 4.90 | −1.18 | 6.57 |
| 5.00 | −3.44 | 0.00 |
| 5.10 | −4.84 | −4.13 |
| 5.20 | −4.97 | −5.13 |
| 5.30 | −4.08 | −4.87 |
| 5.40 | −3.24 | −3.49 |
| 5.50 | 1.02 | −0.37 |
| 5.60 | 11.11 | 2.80 |
| 5.70 | 4.61 | −0.13 |
| 5.80 | −0.94 | −1.55 |
| 5.90 | 2.11 | 2.49 |
| 6.00 | 1.61 | 2.95 |
| 6.10 | −2.31 | 0.49 |
| 6.20 | −2.39 | 2.61 |
| 6.30 | −0.98 | 3.14 |
| 6.40 | 0.58 | −0.79 |
| 6.50 | 5.67 | −2.54 |
| 6.60 | 7.02 | −2.62 |
| 6.70 | 1.12 | −3.51 |
| 6.80 | 0.88 | −2.73 |
| 6.90 | 1.44 | −2.31 |
| 7.00 | −2.64 | −3.32 |
| 7.10 | −1.11 | −0.15 |
| 7.20 | −0.33 | 3.48 |
| 7.30 | −1.89 | 6.29 |
| 7.40 | −2.09 | 8.95 |
| 7.50 | −3.82 | 3.80 |
| 7.60 | −5.63 | −3.51 |
| 7.70 | −6.46 | −6.47 |
| 7.80 | −5.49 | −6.19 |
| 7.90 | −1.07 | −3.86 |
| 8.00 | −0.20 | −2.25 |

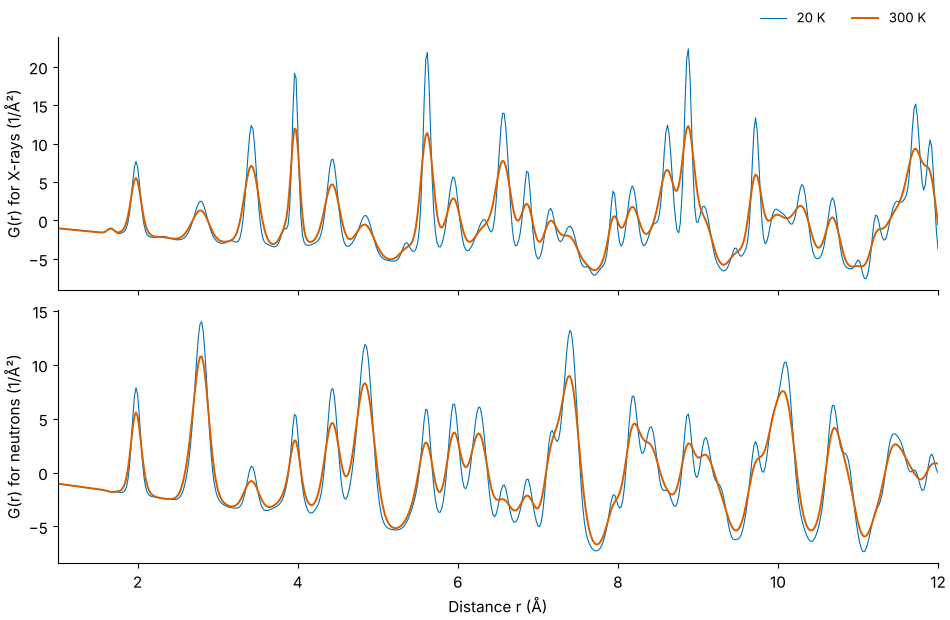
The reduced pair distribution function of S14 at 20 and 300 K, weighted for X-rays and for neutrons. The peaks' widths come from harmonic vibration alone, with no instrument's blur.

### Kinetic energies and isotopes

An atom's kinetic energy K is half of its share of every mode's energy, and its mean force constant is its mass times its mean square angular frequency. K exceeds the classical 3kT/2 by an amount that, when hot, goes as the force constant over the mass, so among one element's sites the stiffest draws the heavy isotopes most. Modes too soft to count elsewhere are given their classical energy here. For a nominal isotope one unit heavier than the element's mean mass m, whether or not it has one, ln β = (K/kT − 3/2)/(m + 1), to first order in the mass. For the first site below at 300 K that is (53.552/25.852 − 1.5)/(16.00 + 1) = 33.62×10⁻³. Between two phases at equilibrium the difference of their 1000 ln β is the vibrational part of the fractionation, per thousand. In the heaviest elements the nucleus's size matters more.

| Element | Atoms | Nearest neighbour (Å) | K at 20 K (meV) | K at 300 K | K at 600 K | Force constant (N/m) | 1000 ln β at 300 K | At 600 K |
| --- | --- | --- | --- | --- | --- | --- | --- | --- |
| O | 1 | 1.976 | 39.984 | 53.552 | 85.693 | 215 | 33.62 | 9.26 |
| O | 2 | 1.973 | 39.779 | 53.307 | 85.532 | 210 | 33.06 | 9.07 |
| O | 1 | 1.865 | 39.205 | 53.092 | 85.416 | 207 | 32.57 | 8.94 |
| O | 2 | 1.670 | 42.267 | 55.831 | 87.190 | 257 | 38.81 | 10.96 |
| O | 1 | 1.880 | 38.064 | 52.145 | 84.848 | 192 | 30.42 | 8.30 |
| O | 2 | 1.972 | 40.784 | 54.036 | 85.973 | 222 | 34.72 | 9.58 |
| O | 1 | 1.975 | 40.728 | 54.149 | 86.061 | 225 | 34.98 | 9.68 |
| O | 2 | 1.981 | 39.716 | 53.280 | 85.519 | 210 | 33.00 | 9.06 |
| O | 1 | 1.966 | 38.558 | 52.508 | 85.085 | 198 | 31.24 | 8.57 |
| O | 2 | 1.984 | 38.506 | 52.343 | 84.970 | 195 | 30.87 | 8.44 |
| O | 1 | 1.890 | 38.398 | 52.364 | 84.977 | 195 | 30.92 | 8.44 |
| O | 2 | 1.665 | 42.407 | 55.978 | 87.293 | 260 | 39.14 | 11.08 |
| O | 1 | 1.886 | 39.334 | 52.944 | 85.314 | 204 | 32.24 | 8.83 |
| O | 2 | 1.973 | 39.653 | 53.230 | 85.488 | 209 | 32.89 | 9.02 |
| O | 1 | 1.968 | 40.080 | 53.633 | 85.743 | 216 | 33.80 | 9.32 |
| O | 2 | 1.990 | 38.467 | 52.340 | 84.972 | 195 | 30.86 | 8.44 |
| O | 1 | 1.969 | 40.829 | 54.234 | 86.115 | 226 | 35.17 | 9.74 |
| O | 2 | 1.977 | 40.673 | 53.971 | 85.935 | 221 | 34.57 | 9.53 |
| O | 1 | 1.894 | 39.392 | 52.974 | 85.330 | 205 | 32.30 | 8.84 |
| O | 2 | 1.665 | 42.479 | 56.018 | 87.313 | 261 | 39.23 | 11.10 |
| O | 1 | 1.861 | 39.409 | 53.245 | 85.508 | 210 | 32.92 | 9.05 |
| O | 2 | 1.971 | 38.597 | 52.398 | 85.002 | 196 | 30.99 | 8.47 |
| O | 1 | 1.978 | 38.680 | 52.581 | 85.127 | 199 | 31.41 | 8.61 |
| O | 2 | 1.980 | 40.465 | 53.870 | 85.880 | 220 | 34.34 | 9.47 |
| K | 1 | 2.798 | 17.166 | 41.384 | 78.877 | 82 | 2.51 | 0.64 |
| K | 1 | 2.679 | 17.635 | 41.561 | 78.969 | 88 | 2.68 | 0.68 |
| K | 1 | 2.710 | 17.591 | 41.551 | 78.964 | 88 | 2.67 | 0.68 |
| K | 1 | 2.790 | 17.109 | 41.371 | 78.870 | 82 | 2.50 | 0.63 |
| K | 1 | 2.799 | 17.089 | 41.365 | 78.867 | 82 | 2.50 | 0.63 |
| K | 1 | 2.709 | 17.582 | 41.546 | 78.961 | 88 | 2.67 | 0.68 |
| K | 1 | 2.697 | 17.559 | 41.545 | 78.961 | 88 | 2.67 | 0.68 |
| K | 1 | 2.801 | 17.126 | 41.373 | 78.871 | 82 | 2.50 | 0.63 |
| K | 1 | 2.798 | 17.155 | 41.382 | 78.876 | 82 | 2.51 | 0.64 |
| K | 1 | 2.705 | 17.597 | 41.557 | 78.967 | 88 | 2.68 | 0.68 |
| K | 1 | 2.677 | 17.703 | 41.580 | 78.979 | 89 | 2.70 | 0.69 |
| K | 1 | 2.794 | 17.178 | 41.389 | 78.879 | 82 | 2.52 | 0.64 |
| V | 1 | 1.670 | 34.565 | 51.593 | 84.720 | 606 | 9.54 | 2.67 |
| V | 1 | 1.665 | 34.005 | 51.407 | 84.636 | 600 | 9.41 | 2.64 |
| V | 1 | 1.665 | 34.844 | 51.743 | 84.817 | 615 | 9.66 | 2.70 |
| Nb | 1 | 1.966 | 23.554 | 44.484 | 80.544 | 448 | 2.35 | 0.62 |
| Nb | 1 | 1.966 | 23.846 | 44.554 | 80.579 | 453 | 2.38 | 0.62 |
| Nb | 1 | 1.971 | 23.186 | 44.380 | 80.488 | 440 | 2.31 | 0.60 |
| Sb | 1 | 1.969 | 23.086 | 44.094 | 80.331 | 545 | 1.68 | 0.44 |
| Sb | 1 | 1.976 | 23.224 | 44.131 | 80.350 | 548 | 1.69 | 0.44 |
| Sb | 1 | 1.968 | 23.016 | 44.072 | 80.319 | 542 | 1.67 | 0.44 |
| Ta | 1 | 1.972 | 16.414 | 41.875 | 79.166 | 469 | 0.66 | 0.17 |
| Ta | 1 | 1.967 | 16.122 | 41.797 | 79.125 | 457 | 0.64 | 0.17 |
| Ta | 1 | 1.978 | 16.485 | 41.886 | 79.170 | 470 | 0.66 | 0.17 |

## Limits

As a test, six supercells were drawn from the harmonic phonons' own distribution of displacements, with zero-point motion. This is the rms force that the harmonic constants miss in them, as a share of the whole, at the first of 100, 300 and 600 K where it passes 40%. The test's supercell is smaller than the phonons', and has harmonic constants of its own. A large share need not shift an element's mean frequency much.

| T (K) | All atoms of S14 | O | K | V | Nb | Sb | Ta |
| --- | --- | --- | --- | --- | --- | --- | --- |
| 300 | 32% | 28% | 19% | 32% | 55% | 25% | 37% |
| 600 | 45% | 42% | 27% | 37% | 63% | 30% | 58% |

The motion is harmonic, so the peaks are symmetric. These values have no error bar of their own. In S14 45% of the rms force at 600 K isn't harmonic, so its values at that temperature and above are rough. For Nb in S14 55% of the rms force isn't harmonic at 300 K, so that element's motion is rough from there. No separate long-range electric term is added to the phonons, so the splitting of longitudinal from transverse optical modes is missing at Γ and rough near it.
